# Phonon polaritons: Lu3B8Sb5O24, polymorph S11

The nominal charges in Lu3B8Sb5O24 are Lu +3, B +3, Sb +3 and O -2.

The modes are from r²SCAN+rVV10, and the response to a field from r²SCAN, in our DFT code.

Light and a polar vibration of the same frequency mix into a phonon polariton. Its wave vector is k = 2πν√ε(ν), where ε(ν) is ε∞ plus each mode's S/(ν₀² − ν²). The strengths S follow from the Born charges and the modes, and are printed in the log of the infrared spectrum.

With ε∞ of 3.790, 3.787 and 3.868 along x, y and z, and without damping, these give the following. A dash marks a negative permittivity, at which no wave travels. Only the diagonal is used, which is approximate in a crystal of this low symmetry.

| cm⁻¹ | ε xx | ε yy | ε zz | k/2π along x, y, z's fields (cm⁻¹) |
| --- | --- | --- | --- | --- |
| 25.4 | 14.36 | 13.18 | 12.80 | 96 92 91 |
| 50.4 | 14.01 | 13.98 | 14.47 | 189 188 192 |
| 75.4 | 138.16 | 15.57 | 17.14 | 886 298 312 |
| 100.4 | 15.95 | 17.19 | 14.31 | 401 416 380 |
| 125.4 | 17.45 | 13.49 | 25.61 | 524 461 635 |
| 150.4 | 27.81 | 23.61 | 52.02 | 793 731 1085 |
| 175.4 | 66.89 | 3.27 | 33.81 | 1434 317 1020 |
| 200.4 | -40.94 | -7.19 | 4.23 | – – 412 |
| 225.4 | 8.32 | 83.46 | 30.00 | 650 2059 1235 |
| 250.4 | 50.95 | 10.05 | 36.12 | 1787 794 1505 |
| 275.4 | -11.47 | -6.71 | -0.12 | – – – |
| 300.4 | -2.19 | 23.58 | 21.50 | – 1459 1393 |
| 325.4 | 2.34 | 6.13 | 6.87 | 498 806 853 |
| 350.4 | 0.91 | -0.09 | -0.28 | 335 – – |
| 375.4 | -4.58 | 5.59 | 0.01 | – 887 33 |
| 400.4 | 8.32 | 0.78 | 8.93 | 1155 353 1196 |
| 425.4 | 1.45 | 0.43 | 4.22 | 512 279 874 |
| 450.4 | 3.99 | 1.94 | 1.84 | 900 627 610 |
| 475.4 | 2.50 | 2.84 | 0.43 | 752 801 313 |
| 500.4 | -9.50 | -3.94 | 0.74 | – – 430 |
| 525.4 | 1.91 | 2.67 | 2.85 | 726 859 887 |
| 550.4 | 2.62 | 2.90 | 3.46 | 890 938 1025 |
| 575.4 | 3.60 | 4.68 | 3.89 | 1092 1244 1135 |
| 600.4 | 3.99 | 2.85 | 2.69 | 1200 1014 984 |
| 625.4 | 5.13 | 4.26 | 4.60 | 1416 1291 1341 |
| 650.4 | 9.03 | 2.51 | -3.73 | 1954 1031 – |
| 675.4 | 1.15 | 1.12 | 5.18 | 723 716 1537 |
| 700.4 | 3.96 | 6.84 | 1.94 | 1394 1832 975 |
| 725.4 | -99.72 | -3.82 | 0.87 | – – 675 |
| 750.4 | 1.12 | 2.11 | 3.36 | 793 1091 1376 |
| 775.4 | 2.14 | 2.96 | 3.85 | 1134 1335 1522 |
| 800.4 | 2.63 | 3.35 | 4.14 | 1299 1465 1628 |
| 825.4 | 2.96 | 3.62 | 4.37 | 1420 1570 1725 |
| 850.4 | 3.22 | 3.83 | 4.59 | 1526 1665 1821 |
| 875.4 | 3.46 | 4.03 | 4.82 | 1629 1758 1921 |
| 900.4 | 3.77 | 4.25 | 5.09 | 1747 1856 2032 |
| 925.4 | -111.36 | 3.28 | -4.39 | – 1677 – |
| 950.4 | 3.40 | 4.24 | 5.48 | 1752 1958 2224 |
| 975.4 | 1.51 | 4.49 | 3.98 | 1197 2066 1947 |
| 1000.4 | 3.72 | 4.84 | 5.80 | 1930 2202 2409 |
| 1025.4 | 3.99 | 5.16 | 6.40 | 2049 2330 2593 |
| 1050.4 | 4.23 | 5.58 | 7.19 | 2161 2481 2817 |
| 1075.4 | 4.51 | 6.22 | 8.52 | 2283 2682 3138 |
| 1100.4 | 4.91 | 7.57 | 11.66 | 2438 3028 3757 |
| 1125.4 | -1.47 | -190.06 | -481.29 | – – – |
| 1150.4 | 9.44 | 8.21 | 29.20 | 3534 3296 6216 |
| 1175.4 | -20.37 | -38.06 | -8.73 | – – – |
| 1200.4 | 6.37 | -4.86 | 1.48 | 3031 – 1458 |
| 1225.4 | 3.75 | 1.06 | 0.34 | 2372 1263 716 |
| 1250.4 | 3.50 | -1.57 | 1.35 | 2339 – 1454 |
| 1275.4 | 5.80 | 2.48 | 3.35 | 3071 2009 2334 |
| 1300.4 | 10.44 | 4.87 | 6.58 | 4202 2870 3336 |
| 1325.4 | -7.29 | -5.79 | -19.30 | – – – |
| 1350.4 | 10.96 | 3.12 | 0.67 | 4470 2384 1104 |
| 1375.4 | -2.28 | -3.51 | -0.62 | – – – |
| 1400.4 | 0.53 | 0.09 | 1.09 | 1016 431 1461 |
| 1425.4 | 1.47 | 2.72 | 4.46 | 1729 2350 3010 |
| 1450.4 | 1.85 | 1.40 | 1.12 | 1975 1718 1534 |
| 1475.4 | 2.15 | 1.87 | 1.70 | 2166 2018 1925 |
| 1500.4 | 2.36 | 2.14 | 2.00 | 2307 2193 2121 |
| 1525.4 | 2.52 | 2.32 | 2.20 | 2422 2325 2264 |
| 1550.4 | 2.64 | 2.47 | 2.36 | 2521 2436 2382 |
| 1575.4 | 2.74 | 2.58 | 2.49 | 2609 2532 2485 |
| 1600.4 | 2.83 | 2.68 | 2.59 | 2690 2620 2577 |
| 1625.4 | 2.90 | 2.76 | 2.68 | 2766 2700 2662 |
| 1650.4 | 2.96 | 2.83 | 2.76 | 2838 2776 2742 |
| 1675.4 | 3.01 | 2.89 | 2.83 | 2906 2848 2818 |
| 1700.4 | 3.06 | 2.94 | 2.89 | 2972 2918 2890 |
| 1725.4 | 3.10 | 2.99 | 2.94 | 3036 2984 2960 |
| 1750.4 | 3.13 | 3.03 | 2.99 | 3099 3049 3028 |
| 1775.4 | 3.17 | 3.07 | 3.04 | 3159 3112 3094 |
| 1800.4 | 3.20 | 3.11 | 3.08 | 3219 3174 3158 |

Where some of the whole tensor's principal values are negative and others positive the crystal is hyperbolic, and guides light on cones. These are the ranges over which the number of negative values stays the same, leaving out those narrower than 3 cm⁻¹:

| From (cm⁻¹) | To (cm⁻¹) | Signs |
| --- | --- | --- |
| 64 | 67 | one principal value negative |
| 167 | 170 | one principal value negative |
| 171 | 175 | one principal value negative |
| 176 | 183 | one principal value negative |
| 190 | 194 | one principal value negative |
| 195 | 199 | one principal value negative |
| 199 | 202 | two negative |
| 217 | 225 | one principal value negative |
| 227 | 231 | one principal value negative |
| 234 | 239 | one principal value negative |
| 248 | 253 | one principal value negative |
| 254 | 257 | one principal value negative |
| 259 | 266 | two negative |
| 269 | 273 | one principal value negative |
| 276 | 279 | one principal value negative |
| 280 | 284 | one principal value negative |
| 285 | 289 | one principal value negative |
| 293 | 302 | one principal value negative |
| 302 | 314 | two negative |
| 316 | 319 | two negative |
| 319 | 323 | one principal value negative |
| 339 | 344 | two negative |
| 346 | 351 | two negative |
| 363 | 369 | one principal value negative |
| 369 | 378 | two negative |
| 378 | 387 | one principal value negative |
| 391 | 401 | one principal value negative |
| 406 | 410 | two negative |
| 410 | 428 | one principal value negative |
| 431 | 435 | one principal value negative |
| 446 | 451 | one principal value negative |
| 453 | 466 | one principal value negative |
| 469 | 477 | one principal value negative |
| 498 | 514 | one principal value negative |
| 586 | 589 | one principal value negative |
| 649 | 653 | one principal value negative |
| 656 | 660 | one principal value negative |
| 662 | 666 | one principal value negative |
| 688 | 692 | one principal value negative |
| 695 | 700 | one principal value negative |
| 706 | 713 | one principal value negative |
| 726 | 732 | one principal value negative |
| 733 | 736 | two negative |
| 737 | 748 | one principal value negative |
| 1125 | 1138 | one principal value negative |
| 1154 | 1161 | one principal value negative |
| 1163 | 1174 | one principal value negative |
| 1175 | 1181 | two negative |
| 1182 | 1191 | one principal value negative |
| 1192 | 1195 | two negative |
| 1196 | 1202 | one principal value negative |
| 1202 | 1216 | two negative |
| 1217 | 1230 | one principal value negative |
| 1243 | 1257 | one principal value negative |
| 1316 | 1324 | one principal value negative |
| 1324 | 1328 | two negative |
| 1329 | 1334 | one principal value negative |
| 1334 | 1340 | two negative |
| 1340 | 1350 | one principal value negative |
| 1354 | 1366 | one principal value negative |
| 1366 | 1378 | two negative |
| 1379 | 1390 | two negative |
| 1390 | 1394 | one principal value negative |
| 1396 | 1417 | one principal value negative |
| 1430 | 1445 | one principal value negative |

A flat face binds a surface polariton near where ε rises through −1, and a small sphere resonates where it rises through −2. Taking each axis as if it were isotropic, and leaving out crossings that lie within 1 cm⁻¹ of a mode with strength along that axis:

| Axis | ε = −1 (cm⁻¹) | ε = −2 (cm⁻¹) |
| --- | --- | --- |
| x | 78, 167, 181, 196, 209, 223, 240, 271, 285, 309, 348, 381, 392, 403, 412, 469, 507, 659, 674, 691, 697, 708, 735, 1156, 1165, 1180, 1203, 1245, 1333, 1361, 1378, 1383 | 78, 167, 181, 209, 223, 240, 271, 283, 301, 304, 307, 348, 379, 403, 411, 469, 505, 658, 673, 690, 697, 708, 1155, 1164, 1179, 1245, 1331, 1360, 1376, 1380 |
| y | 65, 121, 133, 163, 168, 174, 191, 197, 202, 227, 237, 241, 255, 266, 278, 291, 309, 317, 349, 365, 400, 403, 418, 448, 503, 588, 673, 697, 705, 707, 713, 736, 1130, 1178, 1216, 1252, 1318, 1327, 1340, 1385, 1396, 1432 | 65, 121, 132, 163, 167, 174, 191, 196, 201, 237, 241, 255, 265, 277, 291, 308, 317, 347, 364, 399, 403, 415, 447, 502, 587, 673, 697, 704, 735, 1130, 1178, 1212, 1250, 1318, 1326, 1339, 1377, 1382, 1395, 1431 |
| z | 65, 153, 157, 168, 172, 178, 181, 200, 209, 218, 236, 266, 275, 286, 292, 310, 318, 349, 365, 374, 393, 413, 434, 450, 455, 471, 499, 596, 651, 658, 681, 697, 734, 1133, 1157, 1185, 1199, 1215, 1245, 1319, 1329, 1348, 1360, 1374, 1434 | 65, 153, 157, 168, 172, 178, 181, 200, 209, 236, 265, 275, 286, 292, 309, 317, 348, 365, 373, 393, 412, 433, 449, 453, 470, 498, 596, 651, 658, 681, 696, 734, 1132, 1157, 1184, 1199, 1210, 1244, 1319, 1329, 1345, 1358, 1371, 1433 |

With a break of under 0.5 cm⁻¹ taken as none, the widest band in which ε is under −1 is 253.3–271.1 cm⁻¹ along x, 1201.8–1215.5 cm⁻¹ along y and 1162.4–1185.5 cm⁻¹ along z. Such a band can end within 1 cm⁻¹ of a mode, and so at a crossing that the table leaves out.

Along x the end at 271.1 cm⁻¹ is only a weak mode's break. With breaks of under 2 cm⁻¹ passed over, as a little damping would close them, the band goes on to 285.4 cm⁻¹.

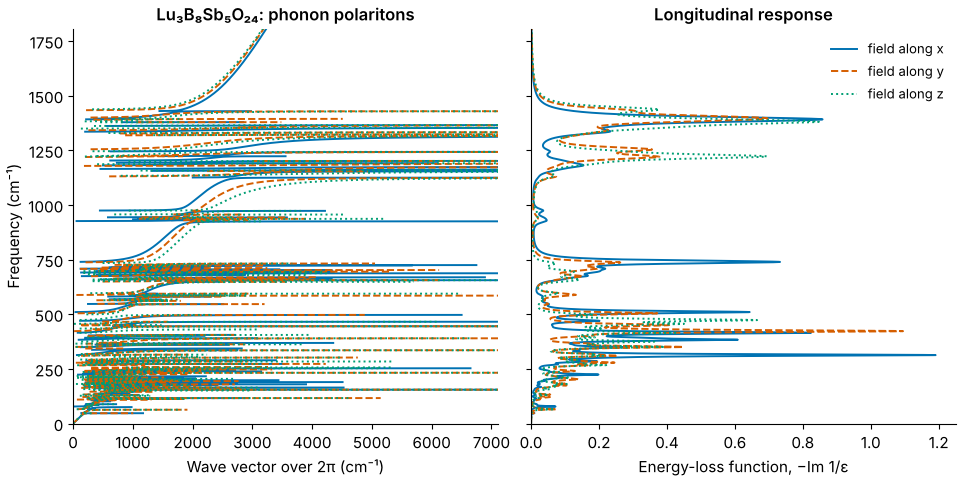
Left: the dispersion of light in polymorph S11 of Lu3B8Sb5O24, without damping, for a field along each Cartesian axis. No wave travels where a curve is missing. Right: the energy-loss function with the assumed widths, which peaks at the longitudinal frequencies.

The widest ranges over which it is hyperbolic without a break, on a grid with steps of 0.30 cm⁻¹, are 217–323, 1163–1230 and 1354–1417 cm⁻¹.
